# Isotope shifts of the vibrations: Ga2Sb5F21, polymorph S2

The nominal charges in Ga2Sb5F21 are Ga +3, Sb +3 and F -1.

The modes are from r²SCAN+rVV10, in our DFT code.

Changing an isotope changes the masses and leaves the force constants alone, so the shifts show which atoms each line belongs to. The dynamical matrix was built again from the force constants that were calculated for the vibrations at Γ, with each of the elements below in turn given another mass, and modes were paired by the overlap of their eigenvectors. A star marks a pair whose squared overlap is under 0.7, where the new mass mixes neighbouring modes and the shift means little. The masses are physical constants.

| Element | Usual mass (amu) | Substituted mass (amu) |
| --- | --- | --- |
| Ga | 69.723 | 70.925 |
| Sb | 121.760 | 122.904 |

| cm⁻¹ | Symmetry | Ga's share (%), and shift with ⁷¹Ga (cm⁻¹) | Sb's share (%), and shift with ¹²³Sb (cm⁻¹) |
| --- | --- | --- | --- |
| 36.4 | A | 9, -0.03 | 37, -0.06 |
| 46.9 | A | 2, -0.01 | 55, -0.12 |
| 56.4 | A | 1, 0.00 | 61, -0.16 |
| 62.2 | A | 3, -0.01 | 61, -0.18 |
| 69.5 | A | 9, -0.06 | 38, -0.13 |
| 69.8 | A | 4, -0.02 | 55, -0.17 |
| 73.0 | A | 8, -0.05 | 51, -0.17 |
| 78.1 | A | 5, -0.03 | 36, -0.13 |
| 82.3 | A | 3, -0.02 | 36, -0.14 |
| 87.5 | A | 4, -0.03 | 32, -0.13 |
| 90.7 | A | 8, -0.06 | 39, -0.17 |
| 94.3 | A | 5, -0.04 | 46, -0.20 |
| 95.7 | A | 3, -0.03 | 26, -0.11 |
| 101.8 | A | 5, -0.04 | 48, -0.23 |
| 104.9 | A | 5, -0.04 | 44, -0.22 |
| 111.8 | A | 3, -0.03 | 26, -0.13 |
| 117.9 | A | 3, -0.03 | 31, -0.17 |
| 122.4 | A | 12, -0.13 | 49, -0.28 |
| 129.4 | A | 3, -0.03 | 26, -0.16 |
| 133.5 | A | 13, -0.14 | 34, -0.21 |
| 135.1 | A | 8, -0.09 | 14, -0.09 |
| 143.2 | A | 3, -0.04 | 28, -0.19 |
| 145.8 | A | 3, -0.04 | 30, -0.21 |
| 151.1 | A | 7, -0.09 | 24, -0.17 |
| 152.9 | A | 6, -0.07 | 14, -0.10 |
| 157.3 | A | 3, -0.05 | 16, -0.12 |
| 163.3 | A | 5, -0.07 | 18, -0.14 |
| 171.6 | A | 1, -0.02 | 21, -0.17 |
| 180.6 | A | 8, -0.12 | 9, -0.08 |
| 182.6 | A | 3, -0.04 | 10, -0.09 |
| 185.6 | A | 6, -0.10 | 11, -0.09 |
| 187.0 | A | 10, -0.16 | 7, -0.06 |
| 193.0 | A | 12, -0.21 | 5, -0.04 |
| 194.2 | A | 8, -0.14 | 7, -0.06 |
| 199.7 | A | 7, -0.12 | 9, -0.08 |
| 210.9 | A | 13, -0.24 | 6, -0.06 |
| 213.6 | A | 13, -0.24 | 4, -0.04 |
| 216.2 | A | 23, -0.43 | 5, -0.05 |
| 221.9 | A | 9, -0.16 | 2, -0.02 |
| 230.6 | A | 8, -0.15 | 5, -0.06 |
| 235.6 | A | 6, -0.11 | 3, -0.04 |
| 237.1 | A | 2, -0.04 | 6, -0.07 |
| 246.3 | A | 14, -0.29 | 6, -0.07 |
| 249.5 | A | 8, -0.16 | 11, -0.12 |
| 251.9 | A | 2, -0.04 | 5, -0.06 |
| 257.0 | A | 3, -0.06 | 9, -0.10 |
| 259.5 | A | 2, -0.05 | 7, -0.08 |
| 264.9 | A | 6, -0.14 | 6, -0.08 |
| 272.4 | A | 7, -0.18 | 7, -0.09 |
| 279.5 | A | 13, -0.31 | 7, -0.09 |
| 281.3 | A | 14, -0.33 | 5, -0.07 |
| 291.3 | A | 12, -0.30 | 4, -0.05 |
| 297.9 | A | 29, -0.71 | 6, -0.08 |
| 300.4 | A | 5, -0.12 | 8, -0.11 |
| 312.5 | A | 10, -0.28 | 9, -0.14 |
| 315.8 | A | 4, -0.11 | 7, -0.10 |
| 330.2 | A | 8, -0.22 | 9, -0.14 |
| 337.1 | A | 28, -0.80 | 8, -0.12 |
| 345.5 | A | 6, -0.17 | 3, -0.05 |
| 356.5 | A | 6, -0.19 | 3, -0.04 |
| 378.5 | A | 16, -0.53 | 6, -0.11 |
| 402.3 | A | 3, -0.10 | 1, -0.01 |
| 410.7 | A | 6, -0.22 | 7, -0.13 |
| 416.1 | A | 4, -0.14 | 3, -0.06 |
| 436.4 | A | 7, -0.26 | 2, -0.04 |
| 453.6 | A | 7, -0.26 | 2, -0.04 |
| 465.3 | A | 7, -0.28 | 4, -0.09 |
| 475.9 | A | 7, -0.28 | 6, -0.14 |
| 480.7 | A | 4, -0.17 | 9, -0.19 |
| 495.0 | A | 5, -0.21 | 7, -0.15 |
| 510.8 | A | 11, -0.47 | 6, -0.14 |
| 527.1 | A | 4, -0.16 | 10, -0.25 |
| 532.4 | A | 2, -0.07 | 11, -0.27 |
| 540.4 | A | 5, -0.22 | 7, -0.18 |
| 545.7 | A | 8, -0.37 | 6, -0.14 |
| 562.4 | A | 1, -0.06 | 11, -0.30 |
| 580.4 | A | 1, -0.04 | 11, -0.31 |
| 590.1 | A | 9, -0.44 | 3, -0.10 |
| 590.7 | A | 4, -0.18 | 10, -0.26 |
| 619.3 | A | 3, -0.16 | 2, -0.07 |
| 628.0 | A | 2, -0.12 | 12, -0.34 |

For a small change of mass, or a mode that the element dominates, and unless the mode mixes with a near one of its own symmetry, a shift is close to ω[√(1 − s(1 − m/m′)) − 1], where m and m′ are the two masses and s is the element's share of the kinetic energy. That is exact for a diatomic molecule, and for any mode to first order in the change of mass. For the mode at 337 cm⁻¹ (A) with ⁷¹Ga that is 337.1 × [√(1 − 0.283 × 0.0169) − 1] = -0.81 cm⁻¹, against -0.80 from the whole matrix. The shifts are harmonic, and leave out the change of volume and the disorder of a mixture of isotopes.

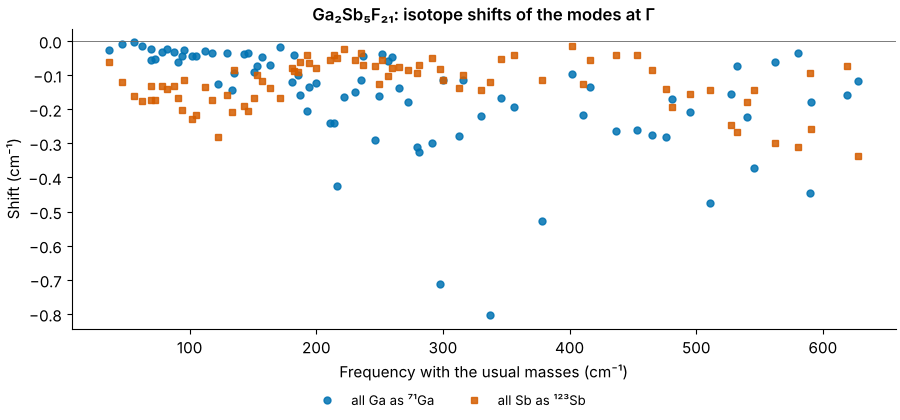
How far each real mode at Γ of polymorph S2 of Ga2Sb5F21 moves when all atoms of one element are given another isotope's mass.
